# Charges and bonding: In4TeCl16, polymorph S8

The nominal charges in In4TeCl16 are In +3, Te +4 and Cl -1.

It is one ordered structure, in space group C2.

Bader's analysis divides space at the surfaces across which the electron density has no gradient, so that each nucleus has a basin. The basins were found in the density of all electrons, rebuilt from the projector-augmented waves, with the weights of Yu and Trinkle in critic2. The smooth valence density was then added up in them, since a grid can't resolve the cusps at the nuclei.

The cell has 42 atoms, and these vectors in Å, which fix the axes x, y and z and all fractional coordinates: a₁ = (0.4825, 0.0000, -6.4153); a₂ = (0.0000, -11.0292, 0.0000); a₃ = (-17.6994, 5.5146, -0.0209). The density is that of r²SCAN+rVV10 in VASP at 600 eV, on a 3×2×1 mesh of k-points, and is tabulated on a grid of 96×160×270 points.

```
       N       E                     dE             d eps       ncg     rms          rms(c)
DAV:   1    -0.466846401240E+03   -0.46685E+03   -0.39904E+01  3040   0.666E+01    0.122E+01
DAV:   2    -0.465641907794E+03    0.12045E+01   -0.49584E+00  3160   0.397E+01    0.126E+01
DAV:   3    -0.465532996316E+03    0.10891E+00   -0.77623E-01  3312   0.791E+00    0.982E+00
DAV:   4    -0.465402307454E+03    0.13069E+00   -0.32931E-01  3264   0.339E+00    0.375E+00
DAV:   5    -0.465384269186E+03    0.18038E-01   -0.26833E-01  3088   0.559E+00    0.107E+00
DAV:   6    -0.465386035842E+03   -0.17667E-02   -0.38664E-02  3296   0.143E+00    0.107E+00
DAV:   7    -0.465386188562E+03   -0.15272E-03   -0.31611E-03  3328   0.372E-01    0.107E+00
DAV:   8    -0.465386001009E+03    0.18755E-03   -0.53518E-04  2968   0.188E-01    0.113E+00
DAV:   9    -0.465388058443E+03   -0.20574E-02   -0.18391E-02  2984   0.127E+00    0.159E+00
DAV:  10    -0.465390833778E+03   -0.27753E-02   -0.12439E-02  3224   0.772E-01    0.199E+00
DAV:  11    -0.465390492364E+03    0.34141E-03   -0.19981E-03  3288   0.370E-01    0.181E+00
DAV:  12    -0.465390757043E+03   -0.26468E-03   -0.16283E-04  2384   0.106E-01    0.181E+00
DAV:  13    -0.465390543976E+03    0.21307E-03   -0.13850E-05  1312   0.161E-01    0.168E+00
DAV:  14    -0.465390408499E+03    0.13548E-03   -0.44927E-03  2848   0.890E-01    0.570E-01
DAV:  15    -0.465392128116E+03   -0.17196E-02   -0.20613E-03  3008   0.341E-01    0.523E-01
DAV:  16    -0.465393775321E+03   -0.16472E-02   -0.17084E-03  2784   0.354E-01    0.496E-01
DAV:  17    -0.465394291249E+03   -0.51593E-03   -0.11082E-03  2904   0.495E-01    0.476E-01
DAV:  18    -0.465394860749E+03   -0.56950E-03   -0.42782E-04  2704   0.225E-01    0.377E-01
DAV:  19    -0.465394990620E+03   -0.12987E-03   -0.10206E-04  1784   0.184E-01    0.159E-01
DAV:  20    -0.465396200689E+03   -0.12101E-02   -0.16610E-03  2792   0.408E-01    0.202E-01
DAV:  21    -0.465396553051E+03   -0.35236E-03   -0.44746E-04  2888   0.203E-01    0.312E-01
DAV:  22    -0.465396468971E+03    0.84080E-04   -0.33163E-05  1464   0.188E-01    0.276E-01
DAV:  23    -0.465396432494E+03    0.36477E-04   -0.29212E-04  2448   0.133E-01    0.237E-01
DAV:  24    -0.465396437443E+03   -0.49498E-05   -0.21289E-05  1248   0.805E-02
   1 F= -.46539644E+03 E0= -.46539644E+03  d E =-.318504E-13
```

This is critic2's table, with the atoms in order of atomic number. Volumes are in bohr³, each of 0.14818 Å³. The last column has the valence electrons in each basin, and the columns cp, ncp and mult, which label the sites, aren't used. Nor are Pop and Lap, the sums of the whole density and its Laplacian, which the cusps spoil.

```
* Integrated atomic properties
# Integrable properties 1 to 4
# Id   cp   ncp   Name  Z   mult     Volume            Pop             Lap          electrons
  1    1    1      Cl   17  --   2.23600787E+02  1.71696520E+01  1.16855998E+00  7.57301614E+00
  2    2    2      Cl   17  --   2.56453832E+02  1.72035571E+01  6.69431814E-01  7.57652619E+00
  3    3    3      Cl   17  --   2.60954063E+02  1.81505363E+01  1.73366112E-01  7.57839250E+00
  4    4    1      Cl   17  --   2.21852388E+02  1.71674842E+01  9.08726844E-01  7.57090025E+00
  5    5    4      Cl   17  --   2.04517792E+02  1.92885995E+01 -2.32853332E-02  7.57239333E+00
  6    6    5      Cl   17  --   2.15653955E+02  1.73937693E+01 -1.47872794E-01  7.57317371E+00
  7    7    5      Cl   17  --   2.16226534E+02  1.72027648E+01 -7.05736183E-01  7.57196293E+00
  8    8    4      Cl   17  --   2.05057954E+02  1.87440516E+01 -1.36805503E+00  7.57415285E+00
  9    9    6      Cl   17  --   3.42484813E+02  1.69839403E+01 -2.22895883E-01  7.41091782E+00
  10   10   7      Cl   17  --   3.46513802E+02  1.69777719E+01  2.08992931E-01  7.40965359E+00
  11   11   8      Cl   17  --   2.28312411E+02  1.78682317E+01  8.41853429E-01  7.50144280E+00
  12   12   9      Cl   17  --   2.26457128E+02  1.78058973E+01 -4.63165636E-01  7.50158165E+00
  13   13   10     Cl   17  --   2.03364751E+02  1.76576638E+01 -3.02967551E-01  7.57519550E+00
  14   14   11     Cl   17  --   2.03550109E+02  1.85042849E+01 -5.96220274E-01  7.57442823E+00
  15   15   12     Cl   17  --   2.09105657E+02  1.77285147E+01 -6.01641798E-01  7.57367199E+00
  16   16   13     Cl   17  --   2.03119806E+02  1.75693789E+01 -7.13321199E-01  7.57358090E+00
  17   17   3      Cl   17  --   2.59731536E+02  1.75128564E+01  8.68851193E-01  7.57810079E+00
  18   18   14     Cl   17  --   2.03579959E+02  1.74687416E+01  5.66763103E-01  7.57235541E+00
  19   19   15     Cl   17  --   2.03176230E+02  1.72580120E+01  6.24185573E-01  7.57387997E+00
  20   20   16     Cl   17  --   2.08278918E+02  1.72231018E+01  5.58828997E-01  7.57270667E+00
  21   21   15     Cl   17  --   2.03703237E+02  1.79626796E+01  1.34188642E-01  7.57556598E+00
  22   22   16     Cl   17  --   2.08306756E+02  1.72959355E+01  2.44213897E-02  7.57277155E+00
  23   23   14     Cl   17  --   2.03513130E+02  1.74820704E+01  1.83464771E-01  7.57228464E+00
  24   24   2      Cl   17  --   2.55936660E+02  1.70621880E+01  3.40210535E-01  7.57792504E+00
  25   25   11     Cl   17  --   2.04077005E+02  1.76946332E+01  3.88177887E-01  7.57611990E+00
  26   26   10     Cl   17  --   2.03881239E+02  1.71706416E+01 -3.34332080E-01  7.57686113E+00
  27   27   13     Cl   17  --   2.03630235E+02  1.73593266E+01  1.23948470E+00  7.57527291E+00
  28   28   12     Cl   17  --   2.09096305E+02  1.73791855E+01  3.32587192E-01  7.57366862E+00
  29   29   7      Cl   17  --   3.44145198E+02  1.70170900E+01 -1.13859771E+00  7.40689144E+00
  30   30   8      Cl   17  --   2.27691132E+02  1.79951441E+01 -7.61254823E-01  7.50031775E+00
  31   31   9      Cl   17  --   2.25881579E+02  1.83642681E+01  1.51739477E-01  7.50051714E+00
  32   32   6      Cl   17  --   3.40067388E+02  1.69106853E+01  1.29363696E-01  7.40807869E+00
  33   33   17     In   49  --   9.20603644E+01  4.55328317E+01 -2.12269555E-01  1.12765502E+01
  34   34   18     In   49  --   9.20226057E+01  4.58892759E+01 -1.77960124E-01  1.12765712E+01
  35   35   17     In   49  --   9.20476403E+01  4.55027636E+01 -4.61975745E-01  1.12764860E+01
  36   36   18     In   49  --   9.20382395E+01  4.57905364E+01 -4.51402690E-02  1.12766410E+01
  37   37   19     In   49  --   9.19774027E+01  4.55971091E+01 -1.57348759E-01  1.12766683E+01
  38   38   20     In   49  --   9.19749957E+01  4.82158511E+01 -3.38215339E-01  1.12766066E+01
  39   39   20     In   49  --   9.19560310E+01  4.59749941E+01 -3.66710860E-01  1.12765267E+01
  40   40   19     In   49  --   9.19738645E+01  4.59705995E+01 -5.49903576E-02  1.12766500E+01
  41   41   21     Te   52  --   1.21899165E+02  4.88339367E+01 -1.86396417E-01  4.18242127E+00
  42   42   22     Te   52  --   1.22067988E+02  4.88324297E+01 -1.32844552E-01  4.18057225E+00
------------------------------------------------------------------------------------------------
  Sum                            8.45194059E+03  1.02871299E+03 -2.57494026E-12  3.40000002E+02
```

critic2 took 14.0 s, reading the grids included, with 16 threads (AMD EPYC).

The basins hold 340.000 of the cell's 340 valence electrons, and fill 1252.45 of its 1252.45 Å³. An atom's charge is the valence count that the calculation gives it, less the electrons N in its basin. Its radius is that of a sphere of the basin's volume.

| Site | Atoms | Fractional position | Valence | N | Charge (e) | Volume (Å³) | Radius (Å) |
| --- | --- | --- | --- | --- | --- | --- | --- |
| In1 | 2 | 0.054 0.646 0.331 | 13 | 11.277 | +1.723 | 13.64 | 1.48 |
| In2 | 2 | 0.554 0.813 0.332 | 13 | 11.277 | +1.723 | 13.64 | 1.48 |
| In3 | 2 | 0.549 0.148 0.334 | 13 | 11.277 | +1.723 | 13.63 | 1.48 |
| In4 | 2 | 0.049 0.313 0.333 | 13 | 11.277 | +1.723 | 13.63 | 1.48 |
| Te1 | 1 | 0.000 0.791 0.000 | 6 | 4.182 | +1.818 | 18.06 | 1.63 |
| Te2 | 1 | 0.500 0.009 0.000 | 6 | 4.181 | +1.819 | 18.09 | 1.63 |
| Cl1 | 2 | 0.215 0.763 0.250 | 7 | 7.572 | -0.572 | 33.00 | 1.99 |
| Cl2 | 2 | 0.714 0.615 0.249 | 7 | 7.577 | -0.577 | 37.96 | 2.08 |
| Cl3 | 2 | 0.821 0.187 0.751 | 7 | 7.578 | -0.578 | 38.58 | 2.10 |
| Cl4 | 2 | 0.208 0.113 0.252 | 7 | 7.573 | -0.573 | 30.35 | 1.93 |
| Cl5 | 2 | 0.706 0.269 0.254 | 7 | 7.573 | -0.573 | 32.00 | 1.97 |
| Cl6 | 2 | 0.859 0.687 0.079 | 7 | 7.409 | -0.409 | 50.57 | 2.29 |
| Cl7 | 2 | 0.640 0.114 0.921 | 7 | 7.408 | -0.408 | 51.17 | 2.30 |
| Cl8 | 2 | 0.164 0.951 0.915 | 7 | 7.501 | -0.501 | 33.79 | 2.01 |
| Cl9 | 2 | 0.335 0.849 0.086 | 7 | 7.501 | -0.501 | 33.51 | 2.00 |
| Cl10 | 2 | 0.110 0.781 0.585 | 7 | 7.576 | -0.576 | 30.17 | 1.93 |
| Cl11 | 2 | 0.604 0.280 0.588 | 7 | 7.575 | -0.575 | 30.20 | 1.93 |
| Cl12 | 2 | 0.421 0.019 0.415 | 7 | 7.574 | -0.574 | 30.99 | 1.95 |
| Cl13 | 2 | 0.896 0.845 0.413 | 7 | 7.574 | -0.574 | 30.14 | 1.93 |
| Cl14 | 2 | 0.685 0.941 0.251 | 7 | 7.572 | -0.572 | 30.16 | 1.93 |
| Cl15 | 2 | 0.389 0.346 0.415 | 7 | 7.575 | -0.575 | 30.15 | 1.93 |
| Cl16 | 2 | 0.922 0.523 0.415 | 7 | 7.573 | -0.573 | 30.87 | 1.95 |

For an error bar the charges were found again in r²SCAN with lighter settings: 500 eV, a 2×1×1 mesh, a grid of 80×144×240 points and no rVV10.

```
* Integrated atomic properties
# Integrable properties 1 to 4
# Id   cp   ncp   Name  Z   mult     Volume            Pop             Lap          electrons
  1    1    1      Cl   17  --   2.22969362E+02  1.88067883E+01  3.87822225E-01  7.57257210E+00
  2    2    2      Cl   17  --   2.56049437E+02  1.72608039E+01 -8.46302120E-01  7.57655394E+00
  3    3    3      Cl   17  --   2.61016111E+02  1.73796131E+01 -1.84345637E-01  7.57947985E+00
  4    4    1      Cl   17  --   2.21479098E+02  1.88074665E+01 -9.61412676E-01  7.57061887E+00
  5    5    4      Cl   17  --   2.04387639E+02  1.68271935E+01 -4.63721193E-01  7.57227490E+00
  6    6    5      Cl   17  --   2.15350981E+02  1.70225370E+01  2.92292260E-01  7.57287717E+00
  7    7    5      Cl   17  --   2.15837987E+02  1.73189445E+01 -4.47319032E-01  7.57174011E+00
  8    8    4      Cl   17  --   2.04900170E+02  1.70278736E+01  2.32184735E+00  7.57391009E+00
  9    9    6      Cl   17  --   3.42309715E+02  1.84457264E+01 -1.16059389E+00  7.40997230E+00
  10   10   7      Cl   17  --   3.46290082E+02  1.74335460E+01 -1.61509933E-01  7.40869733E+00
  11   11   8      Cl   17  --   2.27037614E+02  1.73994770E+01  1.02581886E+00  7.49918676E+00
  12   12   9      Cl   17  --   2.25236746E+02  1.71594264E+01  6.56457121E-01  7.49929565E+00
  13   13   10     Cl   17  --   2.03247617E+02  1.71102988E+01  2.15041973E+00  7.57507088E+00
  14   14   11     Cl   17  --   2.03428931E+02  1.73349668E+01 -1.25185999E+00  7.57437273E+00
  15   15   12     Cl   17  --   2.09444461E+02  1.71370850E+01  1.35041269E+00  7.57484982E+00
  16   16   13     Cl   17  --   2.02989419E+02  1.73650959E+01  3.38347761E-01  7.57358179E+00
  17   17   3      Cl   17  --   2.60051499E+02  1.73528029E+01  1.09676987E+01  7.57921839E+00
  18   18   14     Cl   17  --   2.03859365E+02  1.70414394E+01 -3.94743491E-01  7.57328737E+00
  19   19   15     Cl   17  --   2.03045985E+02  1.75961834E+01  7.72699268E-01  7.57384737E+00
  20   20   16     Cl   17  --   2.08632311E+02  1.70802855E+01  4.18175810E+00  7.57385192E+00
  21   21   15     Cl   17  --   2.03545336E+02  1.76098458E+01  1.17798164E+00  7.57541332E+00
  22   22   16     Cl   17  --   2.08659459E+02  1.70014488E+01  8.14310051E+00  7.57391787E+00
  23   23   14     Cl   17  --   2.03796963E+02  1.70747506E+01  2.97905809E-01  7.57322391E+00
  24   24   2      Cl   17  --   2.55588499E+02  1.72880040E+01 -5.80357948E-01  7.57786430E+00
  25   25   11     Cl   17  --   2.03929897E+02  1.75035130E+01 -1.44173468E+00  7.57595032E+00
  26   26   10     Cl   17  --   2.03737978E+02  1.71821908E+01  1.61219213E+01  7.57662133E+00
  27   27   13     Cl   17  --   2.03473643E+02  1.71964702E+01 -1.47601839E+01  7.57515997E+00
  28   28   12     Cl   17  --   2.09434926E+02  1.71731182E+01  2.27400426E-01  7.57484996E+00
  29   29   7      Cl   17  --   3.44172454E+02  1.82355978E+01  1.26385725E+00  7.40610068E+00
  30   30   8      Cl   17  --   2.26483957E+02  1.71698279E+01  2.76103760E-01  7.49812088E+00
  31   31   9      Cl   17  --   2.24729532E+02  1.72747687E+01  1.06736492E-01  7.49828964E+00
  32   32   6      Cl   17  --   3.40074240E+02  1.70616884E+01 -3.84509592E-01  7.40721570E+00
  33   33   17     In   49  --   9.19851507E+01  4.52897857E+01 -3.54179695E+00  1.12760653E+01
  34   34   18     In   49  --   9.19353298E+01  4.54570851E+01 -5.99579229E-01  1.12758523E+01
  35   35   17     In   49  --   9.19722733E+01  4.49038926E+01 -7.17633625E-01  1.12759970E+01
  36   36   18     In   49  --   9.19510501E+01  4.52847294E+01 -3.39313905E-01  1.12759209E+01
  37   37   19     In   49  --   9.18794735E+01  4.95000578E+01 -6.47311363E-01  1.12755749E+01
  38   38   20     In   49  --   9.18812670E+01  1.11186415E+02 -1.32302373E+01  1.12758928E+01
  39   39   20     In   49  --   9.18626599E+01  1.11185040E+02 -1.34604205E+01  1.12758209E+01
  40   40   19     In   49  --   9.18762215E+01  4.95767731E+01  2.75439704E-01  1.12755482E+01
  41   41   21     Te   52  --   1.22004459E+02  8.68949556E+01  1.55727650E+00  4.18864757E+00
  42   42   22     Te   52  --   1.22176310E+02  5.04875808E+01  4.49687594E-02  4.18651803E+00
  43    --   --    ??   --  --   1.77201948E+00  3.99761792E-05  1.65262770E-02  4.34080707E-05
  44    --   --    ??   --  --   1.65834128E+00  3.67611596E-05  7.11290234E-01  4.00108554E-05
  45    --   --    ??   --  --   1.87125658E+00  3.99091229E-05 -1.62512858E-01  4.40321795E-05
  46    --   --    ??   --  --   1.61131694E+00  3.50574146E-05  1.09218815E+00  3.85813462E-05
  47    --   --    ??   --  --   3.12044307E-01  6.24987846E-06 -2.08711335E-02  6.94946794E-06
------------------------------------------------------------------------------------------------
  Sum                            8.45194059E+03  1.19644525E+03 -6.53401500E-11  3.39999998E+02
```

critic2 took 9.9 s, reading the grids included, with 16 threads (AMD EPYC).

Then they were found with those settings in the hybrid HSE06.

```
       N       E                     dE             d eps       ncg     rms          rms(c)
DAV:   1    -0.159472266758E+03   -0.15947E+03   -0.42550E+00  1472   0.222E+01    0.346E+00
DAV:   2    -0.159530556564E+03   -0.58290E-01   -0.46157E-01  1536   0.301E+00    0.350E+00
DAV:   3    -0.159532797341E+03   -0.22408E-02   -0.33551E-02  1496   0.201E+00    0.298E+00
DAV:   4    -0.159531988928E+03    0.80841E-03   -0.19043E-03   576   0.682E-01    0.224E+00
DAV:   5    -0.159531663375E+03    0.32555E-03   -0.20763E-03   640   0.521E-01    0.177E+00
DAV:   6    -0.159531486940E+03    0.17644E-03   -0.93662E-04   504   0.428E-01    0.134E+00
DAV:   7    -0.159531421857E+03    0.65083E-04   -0.95843E-04   432   0.487E-01    0.101E+00
DAV:   8    -0.159531425364E+03   -0.35070E-05   -0.97413E-04   432   0.469E-01    0.773E-01
DAV:   9    -0.159531467411E+03   -0.42047E-04   -0.93669E-04   432   0.507E-01    0.587E-01
DAV:  10    -0.159531547652E+03   -0.80241E-04   -0.10796E-03   448   0.455E-01    0.449E-01
DAV:  11    -0.159531614862E+03   -0.67210E-04   -0.77650E-04   432   0.457E-01    0.343E-01
DAV:  12    -0.159531676550E+03   -0.61688E-04   -0.67160E-04   432   0.426E-01    0.263E-01
DAV:  13    -0.159531736529E+03   -0.59980E-04   -0.62465E-04   432   0.396E-01    0.203E-01
DAV:  14    -0.159531788495E+03   -0.51966E-04   -0.53278E-04   432   0.397E-01
   1 F= -.15953179E+03 E0= -.15953179E+03  d E =-.187737E-15
```

```
* Integrated atomic properties
# Integrable properties 1 to 4
# Id   cp   ncp   Name  Z   mult     Volume            Pop             Lap          electrons
  1    1    1      Cl   17  --   2.22660073E+02  1.88071380E+01  9.89753074E-01  7.57287506E+00
  2    2    2      Cl   17  --   2.55926368E+02  1.72619820E+01 -8.69953465E-01  7.57752493E+00
  3    3    3      Cl   17  --   2.60748375E+02  1.73806812E+01 -1.56314904E-02  7.58036080E+00
  4    4    1      Cl   17  --   2.21282898E+02  1.88078607E+01 -6.47684070E-01  7.57096769E+00
  5    5    4      Cl   17  --   2.04373682E+02  1.68274379E+01 -8.81523546E-01  7.57270530E+00
  6    6    5      Cl   17  --   2.15208554E+02  1.70228362E+01  3.78567283E-01  7.57318858E+00
  7    7    5      Cl   17  --   2.15636976E+02  1.73192538E+01 -4.73602749E-01  7.57205488E+00
  8    8    4      Cl   17  --   2.04884333E+02  1.70280979E+01  1.91494409E+00  7.57431652E+00
  9    9    6      Cl   17  --   3.42544516E+02  1.84489225E+01 -8.54102181E-01  7.41297459E+00
  10   10   7      Cl   17  --   3.46695716E+02  1.74366861E+01 -1.08518369E+00  7.41177591E+00
  11   11   8      Cl   17  --   2.27549082E+02  1.74171964E+01  1.36403309E+00  7.51694511E+00
  12   12   9      Cl   17  --   2.25726561E+02  1.71771410E+01  5.88604461E-01  7.51698414E+00
  13   13   10     Cl   17  --   2.03245485E+02  1.71108776E+01  1.95464227E+00  7.57568218E+00
  14   14   11     Cl   17  --   2.03423799E+02  1.73355338E+01 -1.14711231E+00  7.57491380E+00
  15   15   12     Cl   17  --   2.09470268E+02  1.71378734E+01  1.27062823E+00  7.57567505E+00
  16   16   13     Cl   17  --   2.02978280E+02  1.73656308E+01  2.69224401E-01  7.57410842E+00
  17   17   3      Cl   17  --   2.59769274E+02  1.73538968E+01  1.12443631E+01  7.58012390E+00
  18   18   14     Cl   17  --   2.03841659E+02  1.70417997E+01 -7.94881505E-01  7.57379964E+00
  19   19   15     Cl   17  --   2.03042061E+02  1.75967641E+01  7.17337508E-01  7.57444528E+00
  20   20   16     Cl   17  --   2.08645304E+02  1.70809444E+01  4.08182653E+00  7.57449953E+00
  21   21   15     Cl   17  --   2.03542904E+02  1.76104007E+01  1.00794773E+00  7.57598508E+00
  22   22   16     Cl   17  --   2.08672097E+02  1.70021019E+01  8.60044408E+00  7.57456586E+00
  23   23   14     Cl   17  --   2.03784623E+02  1.70751146E+01  3.79087270E-02  7.57373856E+00
  24   24   2      Cl   17  --   2.55506975E+02  1.72891677E+01 -5.27819526E-01  7.57882021E+00
  25   25   11     Cl   17  --   2.03926801E+02  1.75040666E+01 -1.35205901E+00  7.57646799E+00
  26   26   10     Cl   17  --   2.03735590E+02  1.71827414E+01  1.58581978E+01  7.57720376E+00
  27   27   13     Cl   17  --   2.03463019E+02  1.71969923E+01 -1.41642886E+01  7.57566141E+00
  28   28   12     Cl   17  --   2.09462139E+02  1.71739162E+01  1.63230361E-01  7.57568195E+00
  29   29   7      Cl   17  --   3.44528849E+02  1.82386813E+01  4.36503466E-01  7.40915544E+00
  30   30   8      Cl   17  --   2.27004137E+02  1.71875685E+01  2.40441167E-01  7.51588851E+00
  31   31   9      Cl   17  --   2.25233887E+02  1.72924861E+01 -6.85402599E-02  7.51598636E+00
  32   32   6      Cl   17  --   3.40457904E+02  1.70648348E+01  7.95658378E-01  7.41019839E+00
  33   33   17     In   49  --   9.19725661E+01  4.52879931E+01 -3.42300766E+00  1.12740746E+01
  34   34   18     In   49  --   9.19255853E+01  4.54552746E+01 -6.08508474E-01  1.12739231E+01
  35   35   17     In   49  --   9.19606143E+01  4.49020911E+01 -7.59468272E-01  1.12740128E+01
  36   36   18     In   49  --   9.19425127E+01  4.52829277E+01 -3.46143565E-01  1.12739961E+01
  37   37   19     In   49  --   9.18849573E+01  4.94986248E+01 -7.08003387E-01  1.12740226E+01
  38   38   20     In   49  --   9.18764277E+01  1.11184723E+02 -1.31653450E+01  1.12740347E+01
  39   39   20     In   49  --   9.18567626E+01  1.11183346E+02 -1.33279497E+01  1.12739593E+01
  40   40   19     In   49  --   9.18807717E+01  4.95753199E+01  2.61139369E-01  1.12739851E+01
  41   41   21     Te   52  --   1.20815569E+02  8.68523782E+01  1.73742540E+00  4.14708199E+00
  42   42   22     Te   52  --   1.21005181E+02  5.04456915E+01  3.83962317E-02  4.14545585E+00
  43    --   --    ??   --  --   1.57125898E+00  3.56251057E-05 -5.63697641E-02  3.71265543E-05
  44    --   --    ??   --  --   1.84640872E+00  4.05546984E-05  6.28411806E-01  4.23027585E-05
  45    --   --    ??   --  --   1.80944334E+00  3.90175430E-05  8.27852262E-01  4.07251126E-05
  46    --   --    ??   --  --   1.99361003E+00  4.17922256E-05 -1.97525802E-01  4.36361152E-05
  47    --   --    ??   --  --   3.35961961E-01  6.83410063E-06  3.18110028E-03  7.15136609E-06
  48    --   --    ??   --  --   2.90765131E-01  5.55080365E-06  6.40421422E-02  5.81306409E-06
------------------------------------------------------------------------------------------------
  Sum                            8.45194059E+03  1.19644517E+03 -7.29553917E-11  3.39999998E+02
```

The error bar is the root of the sum of the squares of the two changes in each element's mean. It covers the settings and the choice between these two functionals, and not the choice of how to divide space.

| Element | First run (e) | Lighter settings (e) | HSE06 (e) | ± |
| --- | --- | --- | --- | --- |
| In | +1.723 | +1.724 | +1.726 | 0.002 |
| Te | +1.818 | +1.812 | +1.854 | 0.042 |
| Cl | -0.545 | -0.544 | -0.547 | 0.003 |

Hirshfeld's rule divides space otherwise. It shares the density at each point among the atoms in proportion to their free, neutral densities, and usually gives smaller charges. Here it was applied to the smooth valence density of the first run.

```
* Integrated atomic properties
# Integrable properties 1 to 4
# Id   cp   ncp   Name  Z   mult     Volume            Pop             Lap          electrons
  1    1    1      Cl   17  --   1.89350096E+02  1.67407495E+01 -7.36768104E-01  7.14185380E+00
  2    2    2      Cl   17  --   2.18110093E+02  1.67726859E+01 -7.55712095E-01  7.14355354E+00
  3    3    3      Cl   17  --   2.18079963E+02  1.77186407E+01 -7.63216748E-01  7.14438656E+00
  4    4    1      Cl   17  --   1.89350216E+02  1.67406991E+01 -7.37300379E-01  7.14185414E+00
  5    5    4      Cl   17  --   1.76148647E+02  1.88620166E+01 -7.57387533E-01  7.14359839E+00
  6    6    5      Cl   17  --   1.86865878E+02  1.69648575E+01 -7.40514575E-01  7.14199492E+00
  7    7    5      Cl   17  --   1.86865873E+02  1.67750621E+01 -7.38257218E-01  7.14199430E+00
  8    8    4      Cl   17  --   1.76148596E+02  1.83157093E+01 -7.53176169E-01  7.14359799E+00
  9    9    6      Cl   17  --   3.06494872E+02  1.66634509E+01 -5.25860962E-01  7.07737095E+00
  10   10   7      Cl   17  --   3.11777981E+02  1.66568483E+01 -5.24714312E-01  7.07563893E+00
  11   11   8      Cl   17  --   2.00101695E+02  1.75317070E+01 -7.08084877E-01  7.15583640E+00
  12   12   9      Cl   17  --   1.98601456E+02  1.74701449E+01 -7.05715254E-01  7.15675585E+00
  13   13   10     Cl   17  --   1.73670559E+02  1.72242071E+01 -7.66806353E-01  7.13960318E+00
  14   14   11     Cl   17  --   1.73824989E+02  1.80706302E+01 -7.75154465E-01  7.13869239E+00
  15   15   12     Cl   17  --   1.78696274E+02  1.72953235E+01 -7.58733482E-01  7.13841578E+00
  16   16   13     Cl   17  --   1.73581670E+02  1.71356473E+01 -7.64792658E-01  7.13782741E+00
  17   17   3      Cl   17  --   2.18079961E+02  1.70812553E+01 -7.56811854E-01  7.14438646E+00
  18   18   14     Cl   17  --   1.75386076E+02  1.70407740E+01 -7.39098937E-01  7.14212578E+00
  19   19   15     Cl   17  --   1.73554125E+02  1.68242603E+01 -7.60809525E-01  7.13804831E+00
  20   20   16     Cl   17  --   1.78249963E+02  1.67902992E+01 -7.50356577E-01  7.13778141E+00
  21   21   15     Cl   17  --   1.73554072E+02  1.75272424E+01 -7.69254610E-01  7.13804824E+00
  22   22   16     Cl   17  --   1.78249961E+02  1.68630665E+01 -7.51740336E-01  7.13778147E+00
  23   23   14     Cl   17  --   1.75386078E+02  1.70541741E+01 -7.39386033E-01  7.14212579E+00
  24   24   2      Cl   17  --   2.18110127E+02  1.66299198E+01 -7.54330150E-01  7.14355363E+00
  25   25   11     Cl   17  --   1.73824937E+02  1.72592860E+01 -7.67632951E-01  7.13869193E+00
  26   26   10     Cl   17  --   1.73670828E+02  1.67355157E+01 -7.59888174E-01  7.13959974E+00
  27   27   13     Cl   17  --   1.73581948E+02  1.69238998E+01 -7.62725328E-01  7.13782417E+00
  28   28   12     Cl   17  --   1.78696271E+02  1.69459974E+01 -7.54656094E-01  7.13841565E+00
  29   29   7      Cl   17  --   3.11778017E+02  1.66989384E+01 -5.25243589E-01  7.07563924E+00
  30   30   8      Cl   17  --   2.00101748E+02  1.76597560E+01 -7.08732921E-01  7.15583663E+00
  31   31   9      Cl   17  --   1.98601120E+02  1.80295938E+01 -7.08803158E-01  7.15675827E+00
  32   32   6      Cl   17  --   3.06494967E+02  1.65930444E+01 -5.24567549E-01  7.07737110E+00
  33   33   17     In   49  --   2.02505727E+02  4.68337717E+01  2.28088317E+00  1.25838142E+01
  34   34   18     In   49  --   1.92343786E+02  4.71908866E+01  2.28382162E+00  1.25845452E+01
  35   35   17     In   49  --   2.02505917E+02  4.68037740E+01  2.28540660E+00  1.25838192E+01
  36   36   18     In   49  --   1.92343810E+02  4.70920755E+01  2.28421625E+00  1.25845450E+01
  37   37   19     In   49  --   1.83230211E+02  4.68995258E+01  2.29018770E+00  1.25854623E+01
  38   38   20     In   49  --   1.91311755E+02  4.95178512E+01  2.28327861E+00  1.25850518E+01
  39   39   20     In   49  --   1.91311575E+02  4.72770706E+01  2.29444558E+00  1.25850467E+01
  40   40   19     In   49  --   1.83230208E+02  4.72730340E+01  2.29120079E+00  1.25854627E+01
  41   41   21     Te   52  --   2.24341723E+02  5.01159888E+01  2.37860915E+00  5.50903885E+00
  42   42   22     Te   52  --   2.23826819E+02  5.01136048E+01  2.37418350E+00  5.50625333E+00
------------------------------------------------------------------------------------------------
  Sum                            8.45194059E+03  1.02871299E+03  9.69535563E-11  3.40000002E+02
```

critic2 took 20.5 s, reading the grids included, with 16 threads (AMD EPYC).

| Element | Valence | Mean N | Hirshfeld charge (e) | Bader charge (e) |
| --- | --- | --- | --- | --- |
| In | 13 | 12.585 | +0.415 | +1.723 |
| Te | 6 | 5.508 | +0.492 | +1.818 |
| Cl | 7 | 7.135 | -0.135 | -0.545 |

The nominal charges are oxidation states that were assumed with the composition, and not calculated, so they need not be this structure's. Against them the mean Bader charges are In +1.72 for +3 (57%), Te +1.82 for +4 (45%) and Cl -0.54 for -1 (54%).

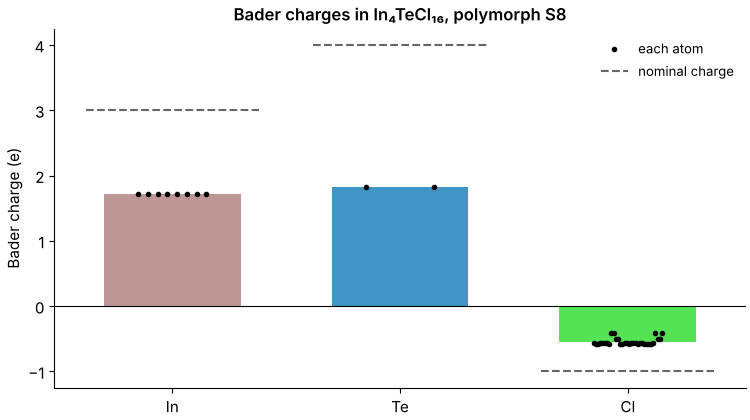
The Bader charge of each atom (dots) and each element's mean (bars), with the assumed nominal charges (dashed).

Neighbours are pairs with no third atom in the sphere that they span, and within 1.2 times either atom's nearest distance, with each distance scaled by the two covalent radii. A contact with under a fifth of the density of the densest one between the same elements is left out, as is one whose line dips twice. Along each pair's straight line the density of all electrons was interpolated, and its least value found. That lies close to the bond critical point of an unbent bond. It is low where closed shells touch, and higher where electrons are shared. Its place divides the distance into two radii.

| Pair | Distance (Å) | In the cell | Least density (e/Å³) | First radius (Å) | Second radius (Å) |
| --- | --- | --- | --- | --- | --- |
| Te2–Cl7 | 2.338 | 2 | 0.703 | 1.12 | 1.22 |
| Te1–Cl6 | 2.339 | 2 | 0.702 | 1.12 | 1.22 |
| Te1–Cl9 | 2.550 | 2 | 0.475 | 1.25 | 1.30 |
| Te2–Cl8 | 2.551 | 2 | 0.474 | 1.25 | 1.30 |
| Te1–Cl8 | 2.942 | 2 | 0.231 | 1.47 | 1.47 |
| Te2–Cl9 | 2.948 | 2 | 0.228 | 1.47 | 1.47 |
| In1–Cl1 | 2.524 | 2 | 0.397 | 1.19 | 1.34 |
| In2–Cl11 | 2.526 | 2 | 0.395 | 1.19 | 1.34 |
| In3–Cl15 | 2.526 | 2 | 0.395 | 1.19 | 1.34 |
| In3–Cl5 | 2.526 | 2 | 0.394 | 1.19 | 1.34 |
| In4–Cl4 | 2.526 | 2 | 0.395 | 1.19 | 1.34 |
| In4–Cl10 | 2.526 | 2 | 0.394 | 1.19 | 1.34 |
| In1–Cl13 | 2.527 | 2 | 0.394 | 1.19 | 1.34 |
| In2–Cl14 | 2.527 | 2 | 0.394 | 1.19 | 1.34 |
| In4–Cl5 | 2.527 | 2 | 0.394 | 1.19 | 1.34 |
| In1–Cl16 | 2.529 | 2 | 0.393 | 1.19 | 1.34 |
| In3–Cl14 | 2.529 | 2 | 0.392 | 1.19 | 1.34 |
| In3–Cl12 | 2.529 | 2 | 0.392 | 1.19 | 1.34 |
| In2–Cl1 | 2.531 | 2 | 0.391 | 1.19 | 1.34 |
| In4–Cl16 | 2.531 | 2 | 0.391 | 1.19 | 1.34 |
| In1–Cl3 | 2.532 | 2 | 0.389 | 1.19 | 1.34 |
| In2–Cl12 | 2.533 | 2 | 0.389 | 1.19 | 1.34 |
| In2–Cl13 | 2.533 | 2 | 0.389 | 1.19 | 1.34 |
| In4–Cl15 | 2.533 | 2 | 0.389 | 1.19 | 1.34 |
| In2–Cl2 | 2.534 | 2 | 0.388 | 1.19 | 1.34 |
| In3–Cl10 | 2.535 | 2 | 0.387 | 1.19 | 1.34 |
| In1–Cl11 | 2.536 | 2 | 0.386 | 1.19 | 1.34 |
| In3–Cl4 | 2.536 | 2 | 0.387 | 1.19 | 1.34 |
| In4–Cl3 | 2.538 | 2 | 0.385 | 1.19 | 1.35 |
| In1–Cl2 | 2.539 | 2 | 0.384 | 1.19 | 1.35 |

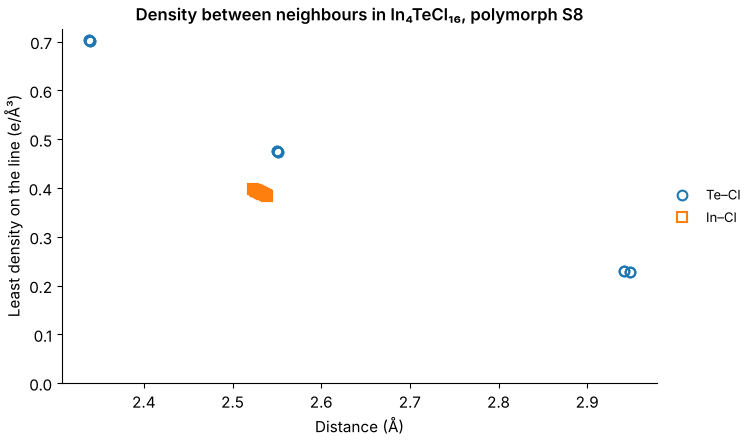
The least electron density on the straight line between each pair of neighbours, against their distance.

This is the density in e/Å³ along the densest contact of each pair of elements, against the share of the way from the first atom to the second.

| Share | Te–Cl, 2.34 Å | In–Cl, 2.52 Å |
| --- | --- | --- |
| 0.15 | 32 | 22.2 |
| 0.20 | 15.9 | 12 |
| 0.25 | 6.21 | 5.1 |
| 0.30 | 2.52 | 2.1 |
| 0.35 | 1.28 | 0.958 |
| 0.40 | 0.86 | 0.538 |
| 0.45 | 0.722 | 0.408 |
| 0.50 | 0.708 | 0.41 |
| 0.55 | 0.781 | 0.5 |
| 0.60 | 0.937 | 0.675 |
| 0.65 | 1.18 | 0.948 |
| 0.70 | 1.5 | 1.33 |
| 0.75 | 1.83 | 1.76 |
| 0.80 | 2.45 | 2.24 |
| 0.85 | 7.23 | 5.09 |

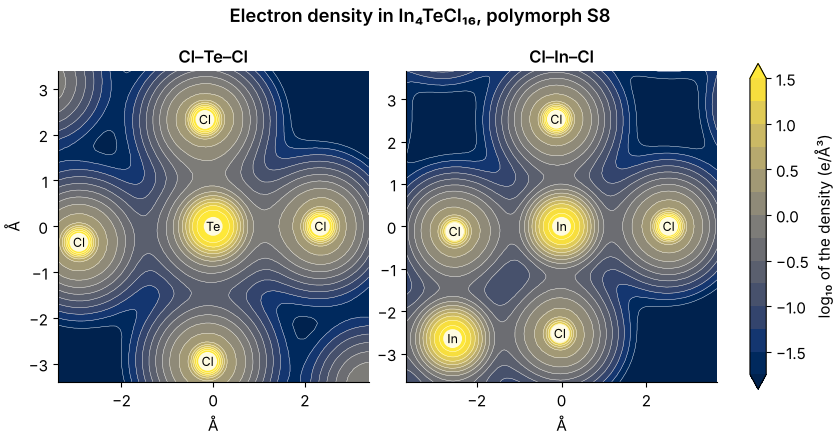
The density of all electrons in planes through Cl–Te–Cl and Cl–In–Cl, with contours a quarter of a decade apart. Atoms within 0.35 Å of a plane are labelled.

The electron localisation function, ELF, is near 1 where electrons pair, 0.5 in a uniform gas, and near 0 between closed shells. It was found from the smooth valence orbitals on a grid of 40×70×112 points, so it is only qualitative near a nucleus, and means nothing inside the cores. These are its values along the same lines.

| Share | Te–Cl | In–Cl |
| --- | --- | --- |
| 0.25 | 0.78 | 0.13 |
| 0.30 | 0.77 | 0.21 |
| 0.35 | 0.75 | 0.22 |
| 0.40 | 0.73 | 0.17 |
| 0.45 | 0.71 | 0.18 |
| 0.50 | 0.72 | 0.36 |
| 0.55 | 0.74 | 0.63 |
| 0.60 | 0.77 | 0.80 |
| 0.65 | 0.79 | 0.85 |
| 0.70 | 0.78 | 0.86 |
| 0.75 | 0.71 | 0.84 |

| Pair | Mean ELF where the density is least |
| --- | --- |
| Te–Cl | 0.52 |
| In–Cl | 0.23 |

Its maxima above 0.6 that lie over 0.45 Å from every nucleus mark bonding pairs, lone pairs, or the closed outer shell of an anion or a cation. One this close to a heavy atom can lie inside its core. In a void with almost no density the function is unreliable. Those over 0.5 Å beyond the nearest atom's covalent radius aren't listed. This is the highest beside each site.

| Nearest site | ELF | Fractional position | Distance (Å) | Next nearest | Its distance (Å) |
| --- | --- | --- | --- | --- | --- |
| Te2 | 0.95 | 0.525 0.943 0.982 | 0.73 | Cl9 | 2.24 |
| Te1 | 0.95 | 0.975 0.857 0.018 | 0.73 | Cl8 | 2.23 |
| Cl1 | 0.91 | 0.850 0.571 0.750 | 0.77 | In1 | 2.87 |
| Cl4 | 0.91 | 0.150 0.057 0.259 | 0.77 | In4 | 2.84 |
| Cl3 | 0.91 | 0.700 0.186 0.750 | 0.78 | In1 | 2.90 |
| Cl16 | 0.91 | 0.200 0.114 0.589 | 0.79 | In1 | 2.85 |
| Cl12 | 0.91 | 0.300 0.014 0.411 | 0.77 | In2 | 2.86 |
| Cl15 | 0.91 | 0.625 0.886 0.545 | 0.78 | In3 | 2.89 |
| Cl6 | 0.91 | 0.225 0.586 0.946 | 0.78 | Te1 | 2.66 |
| Cl10 | 0.91 | 0.875 0.243 0.455 | 0.78 | In4 | 2.89 |
| Cl2 | 0.91 | 0.650 0.557 0.250 | 0.76 | In2 | 2.87 |
| Cl5 | 0.91 | 0.350 0.071 0.741 | 0.76 | In4 | 2.86 |
| Cl7 | 0.91 | 0.275 0.214 0.054 | 0.78 | Te2 | 2.66 |
| Cl11 | 0.91 | 0.450 0.629 0.411 | 0.78 | In1 | 2.89 |
| Cl13 | 0.91 | 0.950 0.900 0.402 | 0.78 | In2 | 2.81 |
| Cl14 | 0.91 | 0.200 0.686 0.741 | 0.74 | In2 | 2.82 |
| Cl9 | 0.91 | 0.700 0.771 0.875 | 0.81 | Te1 | 2.87 |
| Cl8 | 0.91 | 0.800 0.029 0.125 | 0.81 | Te2 | 2.87 |

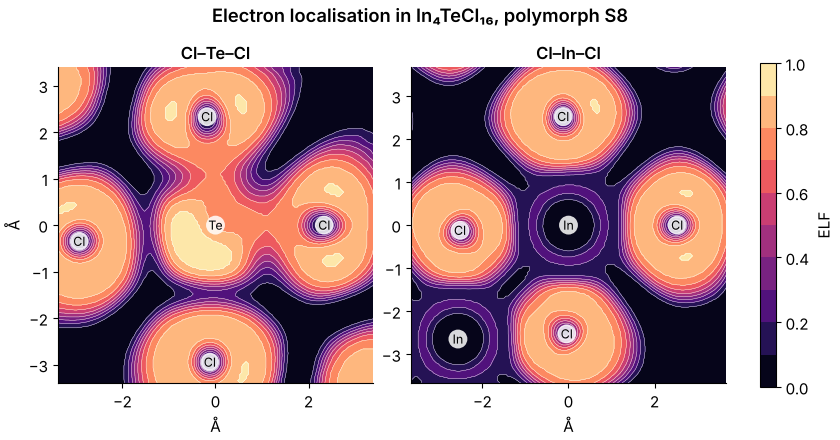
The electron localisation function of the valence electrons in planes through Cl–Te–Cl and Cl–In–Cl. Atoms within 0.35 Å of a plane are labelled, and values inside their cores mean nothing. Any specks or ragged edges where the density is low are numerical noise.

VASP averages an electron's electrostatic energy in the smooth density over a small sphere round each nucleus. Between atoms of one element, a lower energy tends to bind the core electrons more tightly. It isn't a core level, which also feels exchange and correlation, and the true shape of the atom's own shells inside its sphere. So calculated core levels can split by more or less. These are VASP's values in eV, with the atoms in order of atomic number.

```
 average (electrostatic) potential at core
       1-152.2656       2-152.2636       3-152.2660       4-152.2657       5-152.2574
       6-152.2423       7-152.2423       8-152.2574       9-152.5058      10-152.5207
      11-152.0990      12-152.0897      13-152.2505      14-152.2638      15-152.2543
      16-152.2613      17-152.2660      18-152.2647      19-152.2612      20-152.2611
      21-152.2613      22-152.2611      23-152.2647      24-152.2635      25-152.2638
      26-152.2504      27-152.2612      28-152.2543      29-152.5207      30-152.0990
      31-152.0897      32-152.5057      33 -82.9838      34 -82.9786      35 -82.9838
      36 -82.9786      37 -82.9757      38 -82.9732      39 -82.9732      40 -82.9757
      41-100.4160      42-100.4463
```

| Site | Energy at the core (eV) | Below the element's mean (eV) | Madelung potential of the Bader charges (V) | Of the nominal charges (V) |
| --- | --- | --- | --- | --- |
| In1 | -82.984 | +0.01 | -11.89 | -21.02 |
| In2 | -82.979 | 0.00 | -11.81 | -20.83 |
| In3 | -82.976 | 0.00 | -11.69 | -20.51 |
| In4 | -82.973 | 0.00 | -11.81 | -20.81 |
| Te1 | -100.416 | -0.02 | -12.37 | -25.95 |
| Te2 | -100.446 | +0.02 | -12.30 | -25.82 |
| Cl1 | -152.266 | 0.00 | +6.31 | +10.74 |
| Cl2 | -152.264 | -0.01 | +6.10 | +10.14 |
| Cl3 | -152.266 | 0.00 | +6.13 | +10.17 |
| Cl4 | -152.257 | -0.01 | +6.53 | +11.35 |
| Cl5 | -152.242 | -0.03 | +6.38 | +10.88 |
| Cl6 | -152.506 | +0.24 | +3.35 | +8.91 |
| Cl7 | -152.521 | +0.25 | +3.36 | +8.92 |
| Cl8 | -152.099 | -0.17 | +5.38 | +12.40 |
| Cl9 | -152.090 | -0.18 | +5.34 | +12.34 |
| Cl10 | -152.250 | -0.02 | +6.45 | +10.98 |
| Cl11 | -152.264 | -0.01 | +6.39 | +10.83 |
| Cl12 | -152.254 | -0.02 | +6.28 | +10.72 |
| Cl13 | -152.261 | -0.01 | +6.41 | +10.90 |
| Cl14 | -152.265 | -0.01 | +6.54 | +11.37 |
| Cl15 | -152.261 | -0.01 | +6.42 | +10.92 |
| Cl16 | -152.261 | -0.01 | +6.21 | +10.55 |

The Madelung potentials are Ewald sums over point charges at the other nuclei. A higher one binds electrons more tightly, but it leaves out the atom's own charge and the shapes of its neighbours, so it need not follow small shifts. Their energy, E = ½ Σ qV, is -3.71 eV per atom with the Bader charges and -12.50 with the nominal ones.
